# Powder patterns and thermal motion: Si3Sn2Se9O, polymorph F2

DFT here is VASP in r²SCAN+rVV10.

The nominal charges in Si3Sn2Se9O are Si +4, Sn +4, Se -2 and O -2.

The phonons here are calculated in the learned interatomic potential that was used for the structure search.

A powder pattern is how a laboratory would recognise the phase. The lines' places follow from the cell by Bragg's law, λ = 2d sin θ, and their strengths from the structure factor F = Σ f·exp(−2π² g·U·g)·exp(2πi g·r), summed over the atoms. Here g is the reciprocal vector of length 1/d, r an atom's place, U its tensor of mean square displacements, and f its scattering strength. For X-rays f starts at the atomic number and falls with sin θ/λ, and for neutrons it's a fixed length, which doesn't grow with the atomic number. Both come from standard tables for neutral, natural atoms. The wavelength is set to λ = 1.5406 Å (copper Kα₁) throughout.

Polymorph F2's values are those of ordering F2-1 (C2, 60 atoms) alone. It stands for 100% of the weight at 300 K, which is its own and that of any other orderings that weren't calculated and are assigned to it. It is periodic, so disorder among the sites isn't included.

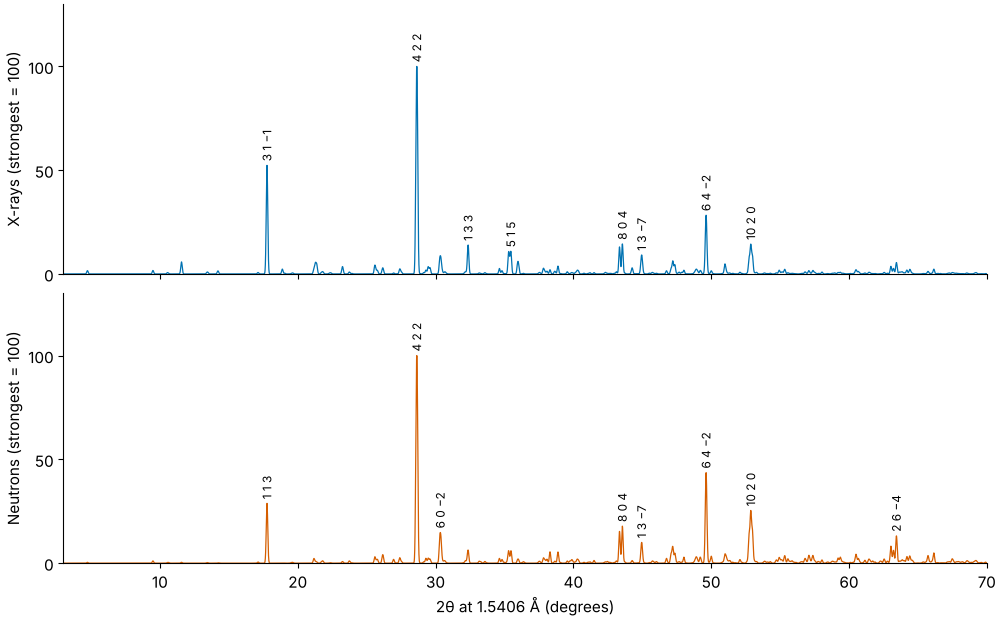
The calculated powder pattern of F2, for X-rays (top) and neutrons (bottom). Lines are given a full width of 0.12°, and some strong peaks are labelled, in the conventional cell of F2, by the reflection that adds the most at their top.

## Polymorph F2

DFT's static cell, in C2, has a = 18.527, b = 9.376 and c = 18.537 Å, with α = 90.0°, β = 90.3° and γ = 90.0°. The thermal strain comes from the learned potential's phonons in twelve strained cells. To first order it is the elastic compliance times Σ E·γ/V, where E is a mode's energy with its zero-point part, γ its Grüneisen tensor and V the volume. At 300 K that gives 0.43%, 0.17% and 0.44% along a, b and c. The cell then has a = 18.607, b = 9.391 and c = 18.619 Å, with α = 90.0°, β = 90.3° and γ = 90.0°, which is 1.0% larger in volume. The fractional coordinates are left as DFT's.

### Thermal motion

An atom of mass m has U = Σ E·e·e*/(m·ω²), averaged over the mesh's wave vectors and summed over the branches, where E is a mode's energy with its zero-point part and e the atom's part of its eigenvector. These come from the learned potential's harmonic phonons, on a mesh of 8×8×4. A finite mesh misses a little of the longest waves' motion. At 300 K the distinct sites have the following, in Å², with B = 8π²U for the mean.

| Element and Wyckoff letter | x | y | z | Least U | Middle | Greatest | Mean U | B |
| --- | --- | --- | --- | --- | --- | --- | --- | --- |
| O c | 0.5603 | 0.9819 | 0.4597 | 0.0099 | 0.0172 | 0.0201 | 0.0157 | 1.24 |
| O c | 0.5408 | 0.7867 | 0.5604 | 0.0098 | 0.0161 | 0.0225 | 0.0162 | 1.28 |
| Si c | 0.8521 | 0.1267 | 0.0453 | 0.0116 | 0.0124 | 0.0128 | 0.0123 | 0.97 |
| Si c | 0.7501 | 0.6326 | 0.2555 | 0.0115 | 0.0132 | 0.0138 | 0.0128 | 1.01 |
| Si c | 0.6299 | 0.0875 | 0.4717 | 0.0101 | 0.0112 | 0.0118 | 0.0111 | 0.87 |
| Si a | 0.0000 | 0.8836 | 0.0000 | 0.0119 | 0.0120 | 0.0126 | 0.0122 | 0.96 |
| Si c | 0.5327 | 0.6722 | 0.6266 | 0.0096 | 0.0113 | 0.0123 | 0.0111 | 0.87 |
| Si c | 0.9563 | 0.6449 | 0.8490 | 0.0118 | 0.0123 | 0.0131 | 0.0124 | 0.98 |
| Si b | 0.0000 | 0.3841 | 0.5000 | 0.0078 | 0.0110 | 0.0129 | 0.0106 | 0.84 |
| Se c | 0.7563 | 0.0138 | 0.9942 | 0.0116 | 0.0130 | 0.0254 | 0.0167 | 1.32 |
| Se c | 0.6381 | 0.5797 | 0.6691 | 0.0106 | 0.0123 | 0.0323 | 0.0184 | 1.45 |
| Se c | 0.8023 | 0.2353 | 0.1428 | 0.0118 | 0.0130 | 0.0261 | 0.0170 | 1.34 |
| Se c | 0.5116 | 0.2606 | 0.7558 | 0.0112 | 0.0131 | 0.0270 | 0.0171 | 1.35 |
| Se c | 0.6590 | 0.0067 | 0.6922 | 0.0111 | 0.0135 | 0.0311 | 0.0185 | 1.46 |
| Se c | 0.5532 | 0.5228 | 0.4180 | 0.0106 | 0.0128 | 0.0237 | 0.0157 | 1.24 |
| Se c | 0.7004 | 0.7691 | 0.3430 | 0.0119 | 0.0124 | 0.0266 | 0.0170 | 1.34 |
| Se c | 0.9052 | 0.2494 | 0.9546 | 0.0115 | 0.0129 | 0.0269 | 0.0171 | 1.35 |
| Se c | 0.9458 | 0.9998 | 0.0937 | 0.0116 | 0.0123 | 0.0206 | 0.0148 | 1.17 |
| Se c | 0.5870 | 0.2461 | 0.5531 | 0.0103 | 0.0130 | 0.0194 | 0.0142 | 1.12 |
| Se c | 0.8021 | 0.7523 | 0.1625 | 0.0119 | 0.0134 | 0.0307 | 0.0186 | 1.47 |
| Se c | 0.9549 | 0.5144 | 0.0987 | 0.0114 | 0.0128 | 0.0230 | 0.0158 | 1.24 |
| Se c | 0.8411 | 0.0001 | 0.7927 | 0.0121 | 0.0132 | 0.0258 | 0.0170 | 1.34 |
| Se c | 0.9877 | 0.2670 | 0.7300 | 0.0105 | 0.0125 | 0.0410 | 0.0214 | 1.69 |
| Se c | 0.6783 | 0.1880 | 0.3715 | 0.0113 | 0.0117 | 0.0232 | 0.0154 | 1.22 |
| Se c | 0.8607 | 0.5318 | 0.7972 | 0.0119 | 0.0132 | 0.0205 | 0.0152 | 1.20 |
| Se c | 0.7270 | 0.9711 | 0.5217 | 0.0109 | 0.0115 | 0.0389 | 0.0204 | 1.61 |
| Se c | 0.9071 | 0.7658 | 0.9442 | 0.0112 | 0.0123 | 0.0215 | 0.0150 | 1.18 |
| Sn c | 0.6979 | 0.3931 | 0.5872 | 0.0113 | 0.0119 | 0.0135 | 0.0122 | 0.97 |
| Sn c | 0.5947 | 0.3728 | 0.3113 | 0.0119 | 0.0124 | 0.0133 | 0.0125 | 0.99 |
| Sn c | 0.9032 | 0.3760 | 0.2048 | 0.0119 | 0.0128 | 0.0134 | 0.0127 | 1.00 |
| Sn c | 0.8013 | 0.3889 | 0.8982 | 0.0125 | 0.0130 | 0.0134 | 0.0130 | 1.02 |

| T (K) | Mean U of O | Mean U of Si | Mean U of Se | Mean U of Sn |
| --- | --- | --- | --- | --- |
| 0 | 0.0038 | 0.0024 | 0.0023 | 0.0016 |
| 100 | 0.0067 | 0.0048 | 0.0061 | 0.0045 |
| 200 | 0.0112 | 0.0082 | 0.0114 | 0.0085 |
| 300 | 0.0159 | 0.0118 | 0.0170 | 0.0126 |
| 400 | 0.0208 | 0.0155 | 0.0225 | 0.0167 |
| 600 | 0.0308 | 0.0230 | 0.0337 | 0.0250 |
| 900 | 0.0458 | 0.0343 | 0.0504 | 0.0375 |

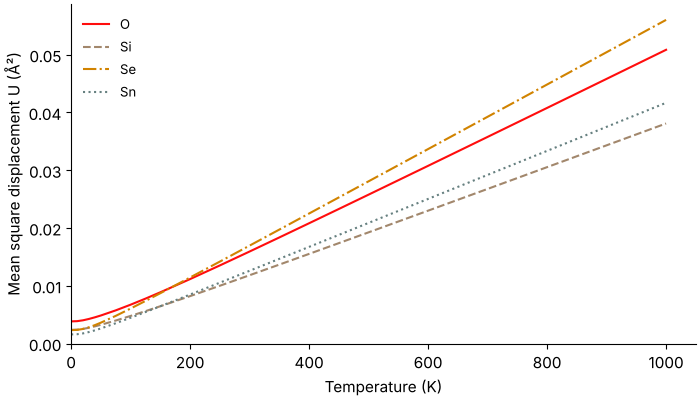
The harmonic mean square displacement along one direction in F2, averaged over directions and over each element's atoms. What remains at 0 K is zero-point motion.

### The strongest X-ray line, worked through

For 4 2 2, d = 3.1106 Å, so 2θ = 28.68° and sin θ/λ = 0.1607 per Å. Each element's sum is over its atoms in the calculated cell of 60, and holds their phases and thermal factors.

| Element | f (electrons) | Sum, real part | Imaginary part |
| --- | --- | --- | --- |
| O | 6.29 | 1.374 | −0.026 |
| Si | 10.51 | 0.876 | −10.606 |
| Se | 28.68 | 31.426 | 2.423 |
| Sn | 42.65 | 0.739 | −7.652 |

Adding f times each sum gives |F| = 1019.5 electrons. The line's strength is |F|² times the number of equivalent reflections, 4, times the Lorentz and polarisation factor (1 + cos²2θ)/(sin²θ·cos θ) = 29.8. Neutrons have the same form without the factor 1 + cos²2θ.

### Lines

From 2θ = 3.1° to 70°, 158 distinct reflections reach 1% of the strongest for X-rays or for neutrons. These are the 150 strongest. Reflections that overlap are listed apart.

| h k l | d (Å) | 2θ (°) | Equivalents | X-ray F (electrons) | X-ray strength (strongest = 100) | Neutron F (fm) | Neutron strength (strongest = 100) |
| --- | --- | --- | --- | --- | --- | --- | --- |
| 0 0 1 | 18.6184 | 4.74 | 2 | 36.0 | 2.4 | 5.1 | 0.6 |
| 2 0 0 | 9.3034 | 9.50 | 2 | 57.7 | 1.6 | 10.9 | 0.7 |
| 1 1 −1 | 7.6515 | 11.56 | 4 | 80.6 | 4.1 | 7.2 | 0.4 |
| 1 1 1 | 7.6378 | 11.58 | 4 | 89.2 | 5.0 | 5.6 | 0.2 |
| 1 1 2 | 6.2225 | 14.22 | 4 | 62.3 | 1.6 | 5.5 | 0.2 |
| 3 1 0 | 5.1755 | 17.12 | 4 | 61.0 | 1.0 | 11.8 | 0.5 |
| 1 1 −3 | 4.9939 | 17.75 | 4 | 103.2 | 2.8 | 16.7 | 0.9 |
| 3 1 −1 | 4.9921 | 17.75 | 4 | 387.8 | 39.4 | 81.0 | 21.7 |
| 1 1 3 | 4.9825 | 17.79 | 4 | 388.6 | 39.4 | 82.8 | 22.6 |
| 3 1 1 | 4.9807 | 17.79 | 4 | 115.1 | 3.5 | 19.1 | 1.2 |
| 0 2 0 | 4.6957 | 18.88 | 2 | 176.0 | 3.6 | 2.2 | 0.0 |
| 0 2 2 | 4.1925 | 21.17 | 4 | 97.6 | 1.7 | 27.8 | 1.8 |
| 2 2 0 | 4.1920 | 21.18 | 4 | 100.1 | 1.8 | 25.4 | 1.5 |
| 2 0 −4 | 4.1715 | 21.28 | 2 | 280.3 | 7.1 | 25.1 | 0.7 |
| 4 0 2 | 4.1524 | 21.38 | 2 | 267.2 | 6.4 | 20.6 | 0.5 |
| 1 1 −4 | 4.0736 | 21.80 | 4 | 78.2 | 1.0 | 22.4 | 1.1 |
| 2 2 −2 | 3.8257 | 23.23 | 4 | 146.4 | 3.2 | 19.4 | 0.7 |
| 2 2 2 | 3.8189 | 23.27 | 4 | 134.2 | 2.7 | 16.6 | 0.5 |
| 0 2 3 | 3.7446 | 23.74 | 4 | 98.5 | 1.4 | 29.1 | 1.6 |
| 2 2 −3 | 3.4776 | 25.59 | 4 | 219.5 | 5.9 | 51.5 | 4.3 |
| 5 1 0 | 3.4596 | 25.73 | 4 | 99.7 | 1.2 | 28.2 | 1.3 |
| 2 0 5 | 3.4508 | 25.80 | 2 | 149.2 | 1.3 | 47.4 | 1.8 |
| 1 1 −5 | 3.4061 | 26.14 | 4 | 131.7 | 2.0 | 44.7 | 3.1 |
| 5 1 1 | 3.3984 | 26.20 | 4 | 133.3 | 2.1 | 44.6 | 3.1 |
| 0 2 4 | 3.3057 | 26.95 | 4 | 55.7 | 0.3 | 30.1 | 1.3 |
| 4 2 0 | 3.3047 | 26.96 | 4 | 57.9 | 0.4 | 30.0 | 1.3 |
| 4 2 1 | 3.2517 | 27.41 | 4 | 152.6 | 2.5 | 42.6 | 2.6 |
| 5 1 2 | 3.2377 | 27.53 | 4 | 108.3 | 1.2 | 27.6 | 1.1 |
| 2 2 −4 | 3.1186 | 28.60 | 4 | 992.4 | 95.3 | 269.1 | 95.3 |
| 4 2 −2 | 3.1180 | 28.61 | 4 | 150.5 | 2.2 | 36.7 | 1.8 |
| 2 2 4 | 3.1112 | 28.67 | 4 | 175.1 | 3.0 | 38.8 | 2.0 |
| 4 2 2 | 3.1106 | 28.68 | 4 | 1019.5 | 100.0 | 276.3 | 100.0 |
| 1 3 −1 | 3.0459 | 29.30 | 4 | 130.5 | 1.6 | 39.5 | 2.0 |
| 1 3 1 | 3.0451 | 29.31 | 4 | 116.9 | 1.3 | 35.5 | 1.6 |
| 3 1 −5 | 3.0290 | 29.47 | 4 | 235.8 | 5.0 | 52.9 | 3.5 |
| 5 1 3 | 3.0155 | 29.60 | 4 | 219.1 | 4.3 | 48.0 | 2.8 |
| 6 0 −2 | 2.9468 | 30.31 | 2 | 461.3 | 9.1 | 161.9 | 15.5 |
| 2 0 6 | 2.9390 | 30.39 | 2 | 455.8 | 8.8 | 159.0 | 14.8 |
| 1 3 −2 | 2.9309 | 30.47 | 4 | 116.5 | 1.1 | 31.3 | 1.1 |
| 1 1 −6 | 2.9124 | 30.67 | 4 | 90.6 | 0.7 | 31.7 | 1.2 |
| 2 2 5 | 2.7807 | 32.16 | 4 | 114.7 | 1.0 | 36.4 | 1.4 |
| 5 1 4 | 2.7701 | 32.29 | 4 | 145.5 | 1.6 | 37.2 | 1.4 |
| 3 3 −1 | 2.7647 | 32.36 | 4 | 357.7 | 9.5 | 60.9 | 3.9 |
| 1 3 3 | 2.7630 | 32.38 | 4 | 373.9 | 10.4 | 66.6 | 4.6 |
| 4 2 −4 | 2.6994 | 33.16 | 4 | 101.5 | 0.7 | 37.3 | 1.4 |
| 3 1 −6 | 2.6665 | 33.58 | 4 | 114.8 | 0.9 | 35.4 | 1.2 |
| 4 0 −6 | 2.5877 | 34.64 | 2 | 277.4 | 2.5 | 71.8 | 2.4 |
| 6 0 4 | 2.5745 | 34.82 | 2 | 269.2 | 2.3 | 70.8 | 2.3 |
| 5 1 −5 | 2.5408 | 35.30 | 4 | 464.4 | 13.2 | 96.8 | 8.3 |
| 1 1 −7 | 2.5370 | 35.35 | 4 | 265.2 | 4.3 | 31.5 | 0.9 |
| 7 1 1 | 2.5321 | 35.42 | 4 | 270.5 | 4.5 | 29.6 | 0.8 |
| 5 1 5 | 2.5284 | 35.48 | 4 | 467.9 | 13.3 | 98.5 | 8.5 |
| 6 2 −2 | 2.4960 | 35.95 | 4 | 324.7 | 6.2 | 46.8 | 1.9 |
| 2 2 6 | 2.4913 | 36.02 | 4 | 294.4 | 5.1 | 42.9 | 1.6 |
| 5 3 −1 | 2.3770 | 37.82 | 4 | 143.1 | 1.1 | 39.7 | 1.2 |
| 1 3 5 | 2.3755 | 37.84 | 4 | 150.3 | 1.2 | 42.9 | 1.4 |
| 3 1 −7 | 2.3699 | 37.94 | 4 | 121.6 | 0.8 | 36.5 | 1.0 |
| 7 1 −3 | 2.3689 | 37.95 | 4 | 123.4 | 0.8 | 38.6 | 1.2 |
| 3 1 7 | 2.3614 | 38.08 | 4 | 129.2 | 0.9 | 40.2 | 1.3 |
| 7 1 3 | 2.3605 | 38.09 | 4 | 149.7 | 1.2 | 45.7 | 1.6 |
| 0 4 0 | 2.3478 | 38.31 | 2 | 347.0 | 3.1 | 147.3 | 8.3 |
| 4 0 −7 | 2.3142 | 38.88 | 2 | 465.1 | 5.4 | 141.2 | 7.4 |
| 3 3 −5 | 2.2377 | 40.27 | 4 | 94.4 | 0.4 | 40.7 | 1.2 |
| 5 3 −3 | 2.2374 | 40.28 | 4 | 192.2 | 1.7 | 36.1 | 0.9 |
| 3 3 5 | 2.2326 | 40.37 | 4 | 183.4 | 1.5 | 34.2 | 0.8 |
| 5 3 3 | 2.2323 | 40.37 | 4 | 87.7 | 0.4 | 38.9 | 1.1 |
| 8 0 3 | 2.1742 | 41.50 | 2 | 212.8 | 1.0 | 77.1 | 2.0 |
| 4 0 −8 | 2.0857 | 43.35 | 2 | 969.4 | 18.3 | 266.8 | 21.8 |
| 8 0 4 | 2.0762 | 43.56 | 2 | 1060.3 | 21.7 | 293.6 | 26.2 |
| 2 4 −4 | 2.0460 | 44.23 | 4 | 217.7 | 1.8 | 27.9 | 0.5 |
| 4 4 2 | 2.0438 | 44.28 | 4 | 258.8 | 2.5 | 36.7 | 0.8 |
| 5 3 −5 | 2.0178 | 44.88 | 4 | 187.0 | 1.3 | 27.9 | 0.4 |
| 1 3 −7 | 2.0159 | 44.93 | 4 | 416.5 | 6.2 | 111.4 | 7.2 |
| 7 3 −1 | 2.0152 | 44.95 | 4 | 202.3 | 1.5 | 50.9 | 1.5 |
| 1 3 7 | 2.0141 | 44.97 | 4 | 199.4 | 1.4 | 50.6 | 1.5 |
| 7 3 1 | 2.0134 | 44.99 | 4 | 404.9 | 5.9 | 107.2 | 6.6 |
| 2 4 5 | 1.9411 | 46.76 | 4 | 261.8 | 2.2 | 79.5 | 3.4 |
| 7 3 −3 | 1.9284 | 47.09 | 4 | 334.5 | 3.6 | 107.5 | 6.1 |
| 3 3 7 | 1.9244 | 47.19 | 4 | 288.6 | 2.7 | 93.6 | 4.6 |
| 3 1 −9 | 1.9239 | 47.21 | 4 | 220.0 | 1.6 | 72.1 | 2.8 |
| 9 1 −3 | 1.9229 | 47.23 | 4 | 417.0 | 5.6 | 94.8 | 4.8 |
| 3 1 9 | 1.9180 | 47.36 | 4 | 413.5 | 5.5 | 96.9 | 4.9 |
| 9 1 3 | 1.9171 | 47.38 | 4 | 202.4 | 1.3 | 67.0 | 2.4 |
| 0 2 9 | 1.8931 | 48.02 | 4 | 292.3 | 2.6 | 92.0 | 4.4 |
| 6 4 −1 | 1.8631 | 48.84 | 4 | 185.4 | 1.0 | 57.3 | 1.6 |
| 7 3 −4 | 1.8606 | 48.91 | 4 | 157.2 | 0.7 | 63.2 | 2.0 |
| 6 2 7 | 1.8507 | 49.19 | 4 | 245.8 | 1.8 | 81.1 | 3.3 |
| 7 1 −7 | 1.8483 | 49.26 | 4 | 188.5 | 1.0 | 41.2 | 0.8 |
| 6 4 −2 | 1.8363 | 49.60 | 4 | 936.4 | 25.2 | 280.5 | 38.3 |
| 2 4 6 | 1.8344 | 49.66 | 4 | 917.8 | 24.1 | 274.9 | 36.7 |
| 8 2 −5 | 1.8224 | 50.01 | 4 | 269.5 | 2.0 | 95.4 | 4.4 |
| 3 5 −1 | 1.7896 | 50.99 | 4 | 338.9 | 3.1 | 69.6 | 2.3 |
| 1 5 3 | 1.7891 | 51.00 | 4 | 324.0 | 2.8 | 63.2 | 1.9 |
| 3 3 8 | 1.7863 | 51.09 | 4 | 257.7 | 1.8 | 91.4 | 3.9 |
| 5 3 7 | 1.7770 | 51.38 | 4 | 111.2 | 0.3 | 49.7 | 1.1 |
| 3 1 −10 | 1.7544 | 52.09 | 4 | 214.1 | 1.2 | 74.0 | 2.5 |
| 6 4 −4 | 1.7386 | 52.60 | 4 | 110.1 | 0.3 | 50.5 | 1.1 |
| 4 4 6 | 1.7350 | 52.72 | 4 | 141.2 | 0.5 | 62.9 | 1.7 |
| 8 2 −6 | 1.7340 | 52.75 | 4 | 629.5 | 9.9 | 196.5 | 17.0 |
| 0 2 10 | 1.7308 | 52.86 | 4 | 619.4 | 9.5 | 195.7 | 16.8 |
| 10 2 0 | 1.7298 | 52.89 | 4 | 683.4 | 11.6 | 214.7 | 20.2 |
| 3 5 −3 | 1.7274 | 52.97 | 4 | 197.0 | 1.0 | 67.7 | 2.0 |
| 6 2 8 | 1.7266 | 52.99 | 4 | 627.1 | 9.7 | 196.5 | 16.9 |
| 3 5 3 | 1.7260 | 53.01 | 4 | 200.5 | 1.0 | 67.6 | 2.0 |
| 7 1 −8 | 1.7257 | 53.02 | 4 | 201.9 | 1.0 | 55.1 | 1.3 |
| 9 1 6 | 1.6884 | 54.29 | 4 | 152.7 | 0.5 | 51.2 | 1.1 |
| 3 5 4 | 1.6761 | 54.72 | 4 | 140.9 | 0.5 | 54.4 | 1.2 |
| 1 5 −5 | 1.6706 | 54.92 | 4 | 228.7 | 1.2 | 63.6 | 1.7 |
| 5 5 1 | 1.6697 | 54.95 | 4 | 257.2 | 1.5 | 75.3 | 2.3 |
| 11 1 −1 | 1.6589 | 55.34 | 4 | 272.3 | 1.7 | 80.5 | 2.6 |
| 1 1 11 | 1.6583 | 55.36 | 4 | 243.1 | 1.3 | 70.1 | 2.0 |
| 0 4 8 | 1.6529 | 55.56 | 4 | 133.4 | 0.4 | 60.5 | 1.5 |
| 8 4 0 | 1.6523 | 55.57 | 4 | 148.3 | 0.5 | 63.7 | 1.6 |
| 4 4 7 | 1.6444 | 55.87 | 4 | 112.5 | 0.3 | 51.7 | 1.1 |
| 3 5 −5 | 1.6198 | 56.79 | 4 | 158.0 | 0.5 | 58.0 | 1.3 |
| 5 5 3 | 1.6178 | 56.87 | 4 | 148.4 | 0.5 | 55.8 | 1.2 |
| 7 1 −9 | 1.6124 | 57.07 | 4 | 285.5 | 1.7 | 84.6 | 2.8 |
| 9 1 −7 | 1.6122 | 57.08 | 4 | 148.7 | 0.5 | 68.0 | 1.8 |
| 3 1 −11 | 1.6108 | 57.14 | 4 | 117.8 | 0.3 | 57.6 | 1.3 |
| 11 1 3 | 1.6058 | 57.33 | 4 | 130.4 | 0.4 | 58.0 | 1.3 |
| 7 1 9 | 1.6045 | 57.38 | 4 | 120.1 | 0.3 | 58.6 | 1.3 |
| 9 1 7 | 1.6042 | 57.39 | 4 | 305.4 | 1.9 | 93.2 | 3.3 |
| 1 5 −6 | 1.6013 | 57.51 | 4 | 204.4 | 0.9 | 57.1 | 1.3 |
| 4 0 11 | 1.5879 | 58.04 | 2 | 372.7 | 1.4 | 111.3 | 2.3 |
| 4 4 −8 | 1.5593 | 59.21 | 4 | 228.2 | 1.0 | 97.6 | 3.5 |
| 8 4 4 | 1.5553 | 59.38 | 4 | 213.3 | 0.9 | 95.2 | 3.3 |
| 1 5 −7 | 1.5295 | 60.48 | 4 | 233.9 | 1.0 | 69.3 | 1.7 |
| 7 5 −1 | 1.5292 | 60.50 | 4 | 94.8 | 0.2 | 56.3 | 1.1 |
| 1 5 7 | 1.5287 | 60.52 | 4 | 99.3 | 0.2 | 57.6 | 1.2 |
| 7 5 1 | 1.5284 | 60.53 | 4 | 251.6 | 1.2 | 72.7 | 1.9 |
| 1 1 12 | 1.5250 | 60.68 | 4 | 289.8 | 1.5 | 87.7 | 2.7 |
| 10 2 −6 | 1.5141 | 61.16 | 4 | 128.3 | 0.3 | 54.8 | 1.0 |
| 10 2 6 | 1.5078 | 61.45 | 4 | 177.5 | 0.6 | 59.2 | 1.2 |
| 12 0 −3 | 1.5062 | 61.52 | 2 | 260.3 | 0.6 | 89.3 | 1.4 |
| 7 1 10 | 1.5016 | 61.72 | 4 | 128.5 | 0.3 | 64.6 | 1.4 |
| 12 0 −4 | 1.4734 | 63.04 | 2 | 761.0 | 4.8 | 252.8 | 10.7 |
| 4 0 12 | 1.4695 | 63.23 | 2 | 676.5 | 3.8 | 227.7 | 8.6 |
| 2 6 −4 | 1.4655 | 63.42 | 4 | 528.3 | 4.6 | 181.6 | 10.9 |
| 4 6 2 | 1.4646 | 63.46 | 4 | 507.5 | 4.2 | 173.3 | 9.9 |
| 8 4 −6 | 1.4607 | 63.65 | 4 | 251.4 | 1.0 | 57.2 | 1.1 |
| 12 2 2 | 1.4532 | 64.02 | 4 | 202.5 | 0.7 | 59.8 | 1.2 |
| 3 3 −11 | 1.4493 | 64.21 | 4 | 353.2 | 2.0 | 105.0 | 3.6 |
| 11 3 3 | 1.4456 | 64.40 | 4 | 383.2 | 2.3 | 110.4 | 3.9 |
| 9 3 7 | 1.4445 | 64.45 | 4 | 262.1 | 1.1 | 58.4 | 1.1 |
| 6 2 −11 | 1.4194 | 65.74 | 4 | 331.4 | 1.7 | 125.7 | 5.0 |
| 13 1 −1 | 1.4114 | 66.15 | 4 | 355.1 | 1.9 | 109.4 | 3.7 |
| 1 1 13 | 1.4112 | 66.17 | 4 | 325.0 | 1.6 | 107.5 | 3.6 |
| 10 0 −9 | 1.3871 | 67.47 | 2 | 185.2 | 0.2 | 90.5 | 1.2 |
| 7 3 10 | 1.3682 | 68.53 | 4 | 202.4 | 0.6 | 61.2 | 1.1 |
| 12 2 5 | 1.3669 | 68.60 | 4 | 144.0 | 0.3 | 65.0 | 1.3 |

## Limits

Texture, absorption, anomalous scattering and diffuse scattering are left out. Each ordering is periodic, so lines that come only from its order would be weaker, broader or absent in a disordered sample. No separate long-range electric term is added to the phonons, so the splitting of longitudinal from transverse optical modes is missing at Γ and rough near it.
